# The melt: density, structure, diffusion, conductivity and viscosity: K3AgSe2O6, polymorph F2

The nominal charges in K3AgSe2O6 are K +1, Ag +1, Se +4 and O -2.

Classical molecular dynamics of the melt in a learned interatomic potential, with diffusion from mean squared displacements and viscosity from the Green–Kubo relation. A melt has no memory of a polymorph, so this holds for the composition. The box holds 216 atoms for 82 ps, so the melt cannot part into two liquids or lose a gas as a real one might, and diffusion in so small a box is somewhat too slow. The nuclei are classical, and the potential has no explicit electrons.

A box of 216 atoms was melted at 1640 K and drawn out into a cube. Copies were run at 1.05, 1.2 and 1.35 times 1040 K, from which a slab of polymorph F2 showed signs of melting beside its melt in the runs on the crystal. The melting point may lie well below that. Each settled for 12 ps and was measured for 20 ps at zero pressure, and then ran for 50 ps at its mean volume with a weak thermostat. The time step was 2 fs.

A run is left out if it swelled to over 2.5 times the volume of the crystal at rest, as when something boils off, or if its volume drifted steadily by over 6% from the first three tenths of the measured stretch to the last three. So is any run hotter than one that swelled.

| T (K) | Volume over the crystal's | Drift (%) | Kept |
| --- | --- | --- | --- |
| 1090 | 1.30 ± 0.02 | 1.8 | yes |
| 1250 | 1.33 ± 0.04 | -5.9 | yes |
| 1400 | 1.42 ± 0.02 | -0.4 | yes |

At 1250 K the volume still changed by over 3%, so the values there are rough.

## Density and heat capacity

The enthalpy is measured from the crystal at rest, whose volume is 17.57 Å³ per atom. Errors are from five blocks, and are doubled, since a melt's blocks are correlated. The density is 1.66054 × 39.925/V, where 39.925 is the mean atomic mass.

| T set (K) | T found (K) | Enthalpy (meV/atom) | V (Å³/atom) | Density (g/cm³) |
| --- | --- | --- | --- | --- |
| 1090 | 1095 | 385.9 ± 7.8 | 22.81 ± 0.31 | 2.906 ± 0.039 |
| 1250 | 1230 | 428.8 ± 9.2 | 23.46 ± 0.65 | 2.827 ± 0.078 |
| 1400 | 1414 | 489.0 ± 3.8 | 24.94 ± 0.29 | 2.658 ± 0.031 |

A melt that is still settling, or boiling, shows a drift. These are successive tenths of each measured stretch, as the enthalpy and V.

| Tenth | 1090 K | 1250 K | 1400 K |
| --- | --- | --- | --- |
| 1 | 387.8, 22.35 | 453.3, 23.97 | 484.9, 25.29 |
| 2 | 397.0, 22.48 | 436.9, 24.66 | 492.9, 24.25 |
| 3 | 402.4, 22.92 | 433.2, 24.28 | 490.2, 24.90 |
| 4 | 385.1, 22.66 | 427.9, 23.90 | 495.6, 25.32 |
| 5 | 385.3, 22.76 | 429.3, 23.33 | 487.1, 25.14 |
| 6 | 377.0, 22.71 | 423.6, 23.30 | 477.2, 25.27 |
| 7 | 369.0, 23.33 | 414.9, 22.53 | 489.7, 25.13 |
| 8 | 377.0, 23.41 | 420.2, 22.87 | 494.9, 25.19 |
| 9 | 388.9, 22.88 | 419.6, 22.65 | 486.9, 24.32 |
| 10 | 389.8, 22.66 | 429.5, 23.07 | 490.4, 24.60 |

A straight line's slope is Σ (T − T̄) y / Σ (T − T̄)², with the temperatures found, and its error is from the points' errors or their scatter, whichever is larger. With y = ln V the expansion is 14.49/51281 = 283 ± 56 × 10⁻⁶/K, and with y the enthalpy the heat capacity is 16579/51281 = 0.3233 meV/K per atom, or 3.75 ± 0.31 k.

## Structure

g(r) is the density of one element's atoms at a distance r from another's, over their mean density. It was gathered in steps of 0.05 Å, and is printed in steps of 0.1 Å from the first that isn't empty.

At 1090 K:

| r (Å) | O–O | O–K | O–Se | O–Ag | K–K | K–Se | K–Ag | Se–Se | Se–Ag | Ag–Ag |
| --- | --- | --- | --- | --- | --- | --- | --- | --- | --- | --- |
| 1.55 | 0 | 0 | 1.39 | 0 | 0 | 0 | 0 | 0 | 0 | 0 |
| 1.65 | 0 | 0 | 18.12 | 0 | 0 | 0 | 0 | 0 | 0 | 0 |
| 1.75 | 0 | 0 | 15.53 | 0 | 0 | 0 | 0 | 0 | 0 | 0 |
| 1.85 | 0 | 0 | 2.33 | 0.04 | 0 | 0 | 0 | 0 | 0 | 0 |
| 1.95 | 0 | 0 | 0.18 | 0.50 | 0 | 0 | 0 | 0 | 0 | 0 |
| 2.05 | 0 | 0 | 0.01 | 2.08 | 0 | 0 | 0 | 0 | 0 | 0 |
| 2.15 | 0 | 0.03 | 0 | 3.70 | 0 | 0 | 0 | 0 | 0 | 0 |
| 2.25 | 0.01 | 0.24 | 0 | 4.06 | 0 | 0 | 0 | 0 | 0 | 0 |
| 2.35 | 0.12 | 0.86 | 0 | 3.36 | 0 | 0 | 0 | 0 | 0.01 | 0 |
| 2.45 | 0.72 | 1.87 | 0 | 2.32 | 0 | 0 | 0 | 0 | 0.19 | 0.13 |
| 2.55 | 2.26 | 2.69 | 0 | 1.84 | 0 | 0 | 0 | 0 | 0.21 | 0.30 |
| 2.65 | 3.23 | 2.98 | 0 | 1.34 | 0.01 | 0 | 0.02 | 0 | 0.41 | 0.94 |
| 2.75 | 2.49 | 2.86 | 0.03 | 1.13 | 0.02 | 0.05 | 0.11 | 0 | 0.78 | 1.31 |
| 2.85 | 1.21 | 2.47 | 0.04 | 1.03 | 0.05 | 0.11 | 0.21 | 0 | 1.40 | 1.91 |
| 2.95 | 0.44 | 2.00 | 0.09 | 0.93 | 0.11 | 0.33 | 0.50 | 0.01 | 2.33 | 1.85 |
| 3.05 | 0.30 | 1.65 | 0.11 | 0.86 | 0.24 | 0.79 | 0.75 | 0.02 | 3.21 | 1.63 |
| 3.15 | 0.34 | 1.38 | 0.16 | 0.87 | 0.36 | 1.27 | 1.02 | 0.05 | 3.71 | 1.37 |
| 3.25 | 0.41 | 1.10 | 0.22 | 0.82 | 0.59 | 1.92 | 1.18 | 0.10 | 3.66 | 1.72 |
| 3.35 | 0.51 | 0.94 | 0.25 | 0.80 | 0.75 | 2.44 | 1.38 | 0.16 | 3.38 | 1.16 |
| 3.45 | 0.57 | 0.88 | 0.30 | 0.81 | 0.92 | 2.80 | 1.42 | 0.27 | 2.91 | 1.20 |
| 3.55 | 0.70 | 0.80 | 0.32 | 0.82 | 1.11 | 2.69 | 1.56 | 0.29 | 2.30 | 1.09 |
| 3.65 | 0.73 | 0.72 | 0.37 | 0.83 | 1.24 | 2.83 | 1.56 | 0.32 | 1.70 | 1.03 |
| 3.75 | 0.84 | 0.69 | 0.43 | 0.82 | 1.35 | 2.61 | 1.70 | 0.39 | 1.32 | 0.89 |
| 3.85 | 0.89 | 0.71 | 0.50 | 0.92 | 1.34 | 2.47 | 1.64 | 0.45 | 1.10 | 0.89 |
| 3.95 | 0.91 | 0.73 | 0.56 | 0.90 | 1.49 | 2.27 | 1.49 | 0.44 | 1.00 | 0.75 |
| 4.05 | 0.99 | 0.74 | 0.66 | 0.90 | 1.37 | 2.17 | 1.43 | 0.48 | 0.78 | 0.83 |
| 4.15 | 1.03 | 0.78 | 0.69 | 0.92 | 1.41 | 1.86 | 1.29 | 0.56 | 0.64 | 0.60 |
| 4.25 | 0.99 | 0.80 | 0.76 | 1.04 | 1.41 | 1.61 | 1.36 | 0.65 | 0.52 | 0.62 |
| 4.35 | 1.05 | 0.85 | 0.89 | 1.03 | 1.36 | 1.24 | 1.32 | 0.70 | 0.52 | 0.80 |
| 4.45 | 1.03 | 0.91 | 0.98 | 1.06 | 1.24 | 1.05 | 1.16 | 0.73 | 0.49 | 0.82 |
| 4.55 | 1.01 | 0.98 | 1.10 | 1.07 | 1.24 | 0.87 | 1.06 | 0.76 | 0.43 | 0.64 |
| 4.65 | 1.02 | 1.04 | 1.17 | 1.11 | 1.25 | 0.72 | 1.04 | 0.80 | 0.43 | 0.68 |
| 4.75 | 1.04 | 1.13 | 1.22 | 1.00 | 1.10 | 0.62 | 1.01 | 0.99 | 0.49 | 0.70 |
| 4.85 | 1.04 | 1.15 | 1.33 | 0.98 | 1.09 | 0.60 | 0.93 | 0.97 | 0.50 | 0.71 |
| 4.95 | 1.05 | 1.17 | 1.38 | 0.90 | 0.98 | 0.54 | 0.90 | 0.97 | 0.48 | 0.73 |
| 5.05 | 1.04 | 1.15 | 1.37 | 0.82 | 0.94 | 0.50 | 0.86 | 1.11 | 0.57 | 0.68 |
| 5.15 | 1.08 | 1.10 | 1.38 | 0.82 | 0.91 | 0.51 | 0.89 | 1.18 | 0.57 | 0.72 |
| 5.25 | 1.08 | 1.05 | 1.42 | 0.81 | 0.86 | 0.47 | 0.88 | 1.20 | 0.62 | 0.65 |
| 5.35 | 1.08 | 1.00 | 1.40 | 0.86 | 0.93 | 0.52 | 0.86 | 1.23 | 0.67 | 0.77 |
| 5.45 | 1.10 | 0.95 | 1.36 | 0.88 | 0.85 | 0.52 | 0.89 | 1.35 | 0.65 | 0.82 |
| 5.55 | 1.11 | 0.91 | 1.36 | 0.92 | 0.86 | 0.57 | 0.86 | 1.43 | 0.76 | 0.74 |
| 5.65 | 1.12 | 0.91 | 1.28 | 0.90 | 0.76 | 0.55 | 0.91 | 1.50 | 0.88 | 0.81 |
| 5.75 | 1.12 | 0.91 | 1.26 | 0.96 | 0.86 | 0.56 | 0.96 | 1.61 | 0.78 | 0.84 |
| 5.85 | 1.11 | 0.91 | 1.20 | 0.96 | 0.85 | 0.62 | 0.99 | 1.63 | 0.82 | 0.92 |
| 5.95 | 1.12 | 0.90 | 1.17 | 0.97 | 0.86 | 0.65 | 1.01 | 1.63 | 0.87 | 0.82 |

At 1250 K:

| r (Å) | O–O | O–K | O–Se | O–Ag | K–K | K–Se | K–Ag | Se–Se | Se–Ag | Ag–Ag |
| --- | --- | --- | --- | --- | --- | --- | --- | --- | --- | --- |
| 1.55 | 0 | 0 | 1.98 | 0 | 0 | 0 | 0 | 0 | 0 | 0 |
| 1.65 | 0 | 0 | 17.64 | 0 | 0 | 0 | 0 | 0 | 0 | 0 |
| 1.75 | 0 | 0 | 15.62 | 0 | 0 | 0 | 0 | 0 | 0 | 0 |
| 1.85 | 0 | 0 | 3.02 | 0.08 | 0 | 0 | 0 | 0 | 0 | 0 |
| 1.95 | 0 | 0 | 0.27 | 0.67 | 0 | 0 | 0 | 0 | 0 | 0 |
| 2.05 | 0 | 0 | 0.01 | 2.42 | 0 | 0 | 0 | 0 | 0 | 0 |
| 2.15 | 0 | 0.06 | 0 | 3.71 | 0 | 0 | 0 | 0 | 0 | 0 |
| 2.25 | 0.02 | 0.32 | 0 | 3.73 | 0 | 0 | 0 | 0 | 0.01 | 0 |
| 2.35 | 0.18 | 1.07 | 0 | 3.12 | 0 | 0 | 0 | 0 | 0.06 | 0 |
| 2.45 | 0.89 | 1.98 | 0.01 | 2.33 | 0 | 0 | 0 | 0 | 0.13 | 0.07 |
| 2.55 | 2.20 | 2.67 | 0 | 1.88 | 0.01 | 0 | 0.04 | 0 | 0.30 | 0.58 |
| 2.65 | 3.04 | 2.81 | 0.02 | 1.46 | 0.02 | 0.01 | 0.03 | 0 | 0.41 | 0.90 |
| 2.75 | 2.51 | 2.61 | 0.03 | 1.14 | 0.05 | 0.05 | 0.14 | 0 | 0.90 | 1.55 |
| 2.85 | 1.35 | 2.36 | 0.08 | 1.03 | 0.10 | 0.16 | 0.26 | 0 | 1.61 | 1.87 |
| 2.95 | 0.56 | 1.96 | 0.11 | 0.94 | 0.17 | 0.41 | 0.46 | 0 | 2.56 | 1.94 |
| 3.05 | 0.35 | 1.64 | 0.13 | 0.91 | 0.28 | 0.87 | 0.62 | 0.02 | 3.32 | 1.35 |
| 3.15 | 0.37 | 1.34 | 0.16 | 0.80 | 0.38 | 1.42 | 0.99 | 0.07 | 3.42 | 1.83 |
| 3.25 | 0.39 | 1.15 | 0.23 | 0.90 | 0.52 | 1.98 | 1.11 | 0.09 | 3.85 | 1.34 |
| 3.35 | 0.52 | 1.00 | 0.24 | 0.82 | 0.75 | 2.40 | 1.28 | 0.18 | 3.20 | 1.77 |
| 3.45 | 0.56 | 0.91 | 0.31 | 0.81 | 0.88 | 2.75 | 1.41 | 0.20 | 2.78 | 1.32 |
| 3.55 | 0.65 | 0.81 | 0.33 | 0.79 | 1.11 | 2.73 | 1.42 | 0.28 | 2.06 | 1.38 |
| 3.65 | 0.72 | 0.77 | 0.41 | 0.85 | 1.17 | 2.63 | 1.63 | 0.35 | 1.75 | 1.28 |
| 3.75 | 0.79 | 0.73 | 0.45 | 0.85 | 1.26 | 2.56 | 1.58 | 0.38 | 1.50 | 1.18 |
| 3.85 | 0.82 | 0.72 | 0.51 | 0.88 | 1.35 | 2.38 | 1.54 | 0.47 | 1.09 | 0.89 |
| 3.95 | 0.91 | 0.72 | 0.54 | 0.86 | 1.41 | 2.24 | 1.41 | 0.57 | 0.89 | 1.03 |
| 4.05 | 0.99 | 0.76 | 0.62 | 0.92 | 1.43 | 2.07 | 1.40 | 0.51 | 0.67 | 1.02 |
| 4.15 | 1.03 | 0.77 | 0.71 | 0.94 | 1.47 | 1.82 | 1.30 | 0.62 | 0.70 | 0.74 |
| 4.25 | 1.01 | 0.80 | 0.75 | 1.01 | 1.45 | 1.48 | 1.25 | 0.64 | 0.53 | 0.91 |
| 4.35 | 1.01 | 0.87 | 0.85 | 1.15 | 1.28 | 1.25 | 1.16 | 0.68 | 0.51 | 0.93 |
| 4.45 | 1.01 | 0.92 | 0.96 | 1.13 | 1.27 | 1.11 | 1.10 | 0.72 | 0.50 | 0.69 |
| 4.55 | 0.99 | 1.00 | 1.04 | 1.09 | 1.25 | 0.90 | 1.05 | 0.76 | 0.54 | 0.76 |
| 4.65 | 1.02 | 1.06 | 1.12 | 1.06 | 1.17 | 0.74 | 1.06 | 0.81 | 0.50 | 0.67 |
| 4.75 | 1.01 | 1.11 | 1.21 | 0.98 | 1.17 | 0.68 | 0.97 | 0.85 | 0.53 | 0.63 |
| 4.85 | 1.05 | 1.15 | 1.30 | 0.95 | 1.00 | 0.61 | 0.98 | 0.93 | 0.48 | 0.75 |
| 4.95 | 1.04 | 1.16 | 1.35 | 0.94 | 0.99 | 0.58 | 1.00 | 1.01 | 0.52 | 0.78 |
| 5.05 | 1.07 | 1.13 | 1.34 | 0.88 | 1.01 | 0.52 | 0.90 | 1.07 | 0.57 | 0.87 |
| 5.15 | 1.05 | 1.10 | 1.40 | 0.83 | 0.96 | 0.53 | 0.89 | 1.16 | 0.62 | 0.71 |
| 5.25 | 1.10 | 1.06 | 1.38 | 0.82 | 0.91 | 0.51 | 0.86 | 1.19 | 0.59 | 0.86 |
| 5.35 | 1.09 | 0.97 | 1.38 | 0.85 | 0.92 | 0.52 | 0.88 | 1.28 | 0.62 | 0.95 |
| 5.45 | 1.09 | 0.95 | 1.33 | 0.88 | 0.87 | 0.52 | 0.87 | 1.33 | 0.70 | 0.81 |
| 5.55 | 1.09 | 0.91 | 1.29 | 0.90 | 0.82 | 0.56 | 0.93 | 1.46 | 0.71 | 0.89 |
| 5.65 | 1.08 | 0.93 | 1.29 | 0.93 | 0.82 | 0.57 | 0.96 | 1.47 | 0.76 | 0.88 |
| 5.75 | 1.12 | 0.88 | 1.29 | 0.96 | 0.87 | 0.61 | 0.97 | 1.56 | 0.79 | 0.91 |
| 5.85 | 1.12 | 0.89 | 1.19 | 0.92 | 0.89 | 0.66 | 0.95 | 1.55 | 0.91 | 0.79 |
| 5.95 | 1.11 | 0.89 | 1.16 | 0.96 | 0.86 | 0.66 | 1.01 | 1.66 | 0.92 | 1.06 |

At 1400 K:

| r (Å) | O–O | O–K | O–Se | O–Ag | K–K | K–Se | K–Ag | Se–Se | Se–Ag | Ag–Ag |
| --- | --- | --- | --- | --- | --- | --- | --- | --- | --- | --- |
| 1.45 | 0 | 0 | 0.02 | 0 | 0 | 0 | 0 | 0 | 0 | 0 |
| 1.55 | 0 | 0 | 2.43 | 0 | 0 | 0 | 0 | 0 | 0 | 0 |
| 1.65 | 0 | 0 | 18.15 | 0 | 0 | 0 | 0 | 0 | 0 | 0 |
| 1.75 | 0 | 0 | 16.00 | 0.01 | 0 | 0 | 0 | 0 | 0 | 0 |
| 1.85 | 0 | 0 | 3.76 | 0.06 | 0 | 0 | 0 | 0 | 0 | 0 |
| 1.95 | 0 | 0 | 0.50 | 0.81 | 0 | 0 | 0 | 0 | 0 | 0 |
| 2.05 | 0 | 0.01 | 0.04 | 2.48 | 0 | 0 | 0 | 0 | 0 | 0 |
| 2.15 | 0 | 0.11 | 0 | 4.07 | 0 | 0 | 0 | 0 | 0 | 0 |
| 2.25 | 0.02 | 0.46 | 0 | 3.72 | 0 | 0 | 0 | 0 | 0.01 | 0 |
| 2.35 | 0.22 | 1.22 | 0 | 3.29 | 0 | 0 | 0 | 0 | 0.04 | 0 |
| 2.45 | 0.97 | 1.96 | 0 | 2.29 | 0 | 0 | 0 | 0 | 0.20 | 0.21 |
| 2.55 | 2.27 | 2.53 | 0.01 | 1.85 | 0 | 0 | 0.03 | 0 | 0.28 | 0.48 |
| 2.65 | 3.10 | 2.65 | 0.02 | 1.46 | 0.01 | 0.01 | 0.10 | 0 | 0.50 | 0.99 |
| 2.75 | 2.56 | 2.55 | 0.03 | 1.12 | 0.06 | 0.07 | 0.18 | 0 | 1.12 | 1.54 |
| 2.85 | 1.51 | 2.35 | 0.06 | 1.02 | 0.09 | 0.20 | 0.26 | 0 | 1.81 | 1.51 |
| 2.95 | 0.66 | 1.86 | 0.09 | 0.95 | 0.20 | 0.52 | 0.54 | 0.03 | 2.56 | 1.77 |
| 3.05 | 0.38 | 1.62 | 0.13 | 0.86 | 0.30 | 0.94 | 0.63 | 0.03 | 3.22 | 1.48 |
| 3.15 | 0.33 | 1.42 | 0.16 | 0.77 | 0.41 | 1.52 | 1.04 | 0.09 | 3.45 | 1.51 |
| 3.25 | 0.36 | 1.22 | 0.19 | 0.86 | 0.50 | 1.90 | 1.06 | 0.08 | 3.43 | 1.60 |
| 3.35 | 0.48 | 1.07 | 0.22 | 0.80 | 0.72 | 2.33 | 1.22 | 0.18 | 3.28 | 1.34 |
| 3.45 | 0.53 | 0.94 | 0.27 | 0.81 | 0.86 | 2.50 | 1.37 | 0.22 | 2.85 | 1.38 |
| 3.55 | 0.59 | 0.84 | 0.31 | 0.86 | 0.99 | 2.57 | 1.49 | 0.25 | 2.40 | 1.14 |
| 3.65 | 0.69 | 0.79 | 0.38 | 0.92 | 1.08 | 2.54 | 1.49 | 0.29 | 1.93 | 1.11 |
| 3.75 | 0.74 | 0.75 | 0.43 | 0.91 | 1.18 | 2.48 | 1.44 | 0.30 | 1.49 | 1.17 |
| 3.85 | 0.79 | 0.78 | 0.44 | 0.92 | 1.26 | 2.35 | 1.47 | 0.37 | 1.14 | 1.20 |
| 3.95 | 0.88 | 0.76 | 0.54 | 0.86 | 1.33 | 2.26 | 1.49 | 0.40 | 1.00 | 0.99 |
| 4.05 | 0.95 | 0.79 | 0.56 | 0.97 | 1.33 | 2.11 | 1.28 | 0.44 | 0.84 | 1.12 |
| 4.15 | 0.97 | 0.78 | 0.69 | 0.98 | 1.36 | 1.81 | 1.29 | 0.57 | 0.65 | 1.00 |
| 4.25 | 0.99 | 0.83 | 0.71 | 1.02 | 1.43 | 1.56 | 1.16 | 0.55 | 0.57 | 0.81 |
| 4.35 | 0.99 | 0.88 | 0.83 | 1.11 | 1.26 | 1.31 | 1.17 | 0.62 | 0.52 | 0.86 |
| 4.45 | 0.99 | 0.91 | 0.89 | 1.09 | 1.31 | 1.19 | 1.14 | 0.71 | 0.53 | 0.72 |
| 4.55 | 1.03 | 1.00 | 1.02 | 1.14 | 1.17 | 0.95 | 1.18 | 0.74 | 0.53 | 0.84 |
| 4.65 | 1.00 | 1.07 | 1.02 | 1.13 | 1.18 | 0.82 | 1.12 | 0.77 | 0.54 | 0.78 |
| 4.75 | 1.02 | 1.10 | 1.17 | 1.02 | 1.20 | 0.73 | 1.00 | 0.83 | 0.48 | 0.76 |
| 4.85 | 1.01 | 1.16 | 1.27 | 0.95 | 1.11 | 0.71 | 0.97 | 0.88 | 0.51 | 0.66 |
| 4.95 | 1.05 | 1.15 | 1.29 | 0.91 | 1.06 | 0.62 | 0.94 | 1.02 | 0.53 | 0.89 |
| 5.05 | 1.03 | 1.11 | 1.33 | 0.84 | 1.01 | 0.55 | 0.93 | 1.08 | 0.61 | 0.71 |
| 5.15 | 1.05 | 1.10 | 1.35 | 0.83 | 1.01 | 0.59 | 0.92 | 1.06 | 0.54 | 0.76 |
| 5.25 | 1.06 | 1.05 | 1.36 | 0.84 | 0.99 | 0.58 | 0.89 | 1.24 | 0.56 | 0.70 |
| 5.35 | 1.08 | 0.98 | 1.35 | 0.83 | 0.97 | 0.52 | 0.89 | 1.23 | 0.61 | 0.83 |
| 5.45 | 1.09 | 0.95 | 1.33 | 0.86 | 0.91 | 0.54 | 0.93 | 1.39 | 0.72 | 0.78 |
| 5.55 | 1.09 | 0.91 | 1.31 | 0.91 | 0.89 | 0.58 | 0.97 | 1.32 | 0.69 | 0.85 |
| 5.65 | 1.09 | 0.91 | 1.28 | 0.89 | 0.91 | 0.61 | 0.97 | 1.43 | 0.75 | 0.81 |
| 5.75 | 1.11 | 0.90 | 1.25 | 0.88 | 0.89 | 0.60 | 0.93 | 1.56 | 0.74 | 0.78 |
| 5.85 | 1.12 | 0.90 | 1.20 | 0.92 | 0.87 | 0.64 | 0.99 | 1.61 | 0.91 | 0.77 |
| 5.95 | 1.10 | 0.89 | 1.23 | 0.98 | 0.89 | 0.69 | 1.00 | 1.68 | 0.87 | 0.77 |

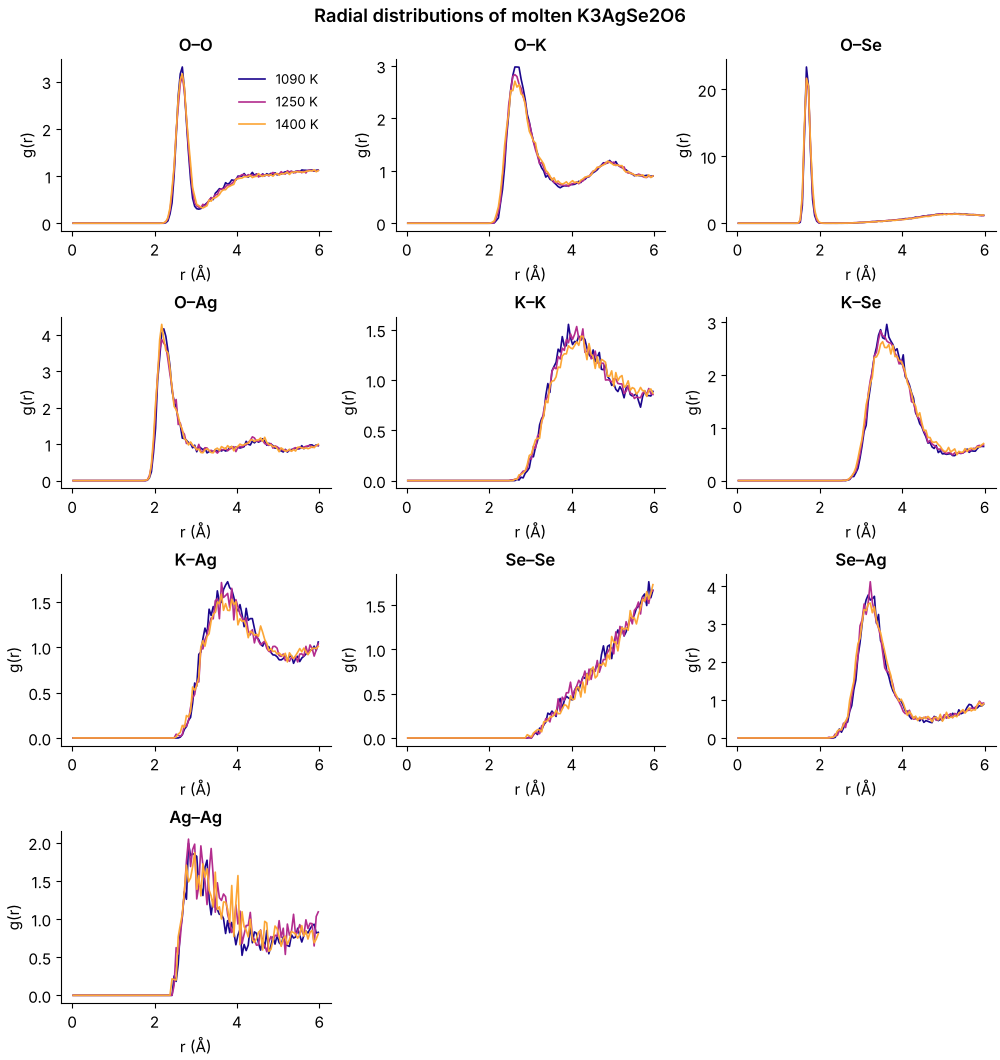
The radial distribution of each pair of elements in molten K3AgSe2O6, at 1090, 1250 and 1400 K.

The number of neighbours is the integral of 4πr²ρ g(r) out to the minimum after the first peak, on the finer steps. A peak under 0.8 doesn't count, and a pair is left out unless g(r), smoothed, then falls to under 1 and under 0.6 of the peak within the range gathered.

| T (K) | Pair | Peak (Å) | Height | Minimum (Å) | Of the second round the first | Of the first round the second |
| --- | --- | --- | --- | --- | --- | --- |
| 1090 | O–O | 2.68 | 3.3 | 3.10 | 2.14 | 2.14 |
| 1250 | O–O | 2.68 | 3.1 | 3.15 | 2.19 | 2.19 |
| 1400 | O–O | 2.68 | 3.2 | 3.20 | 2.22 | 2.22 |
| 1090 | O–K | 2.62 | 3.0 | 3.75 | 2.76 | 5.53 |
| 1250 | O–K | 2.62 | 2.8 | 3.90 | 2.91 | 5.81 |
| 1400 | O–K | 2.62 | 2.7 | 3.85 | 2.69 | 5.38 |
| 1090 | O–Se | 1.68 | 23.4 | 2.50 | 1.00 | 3.00 |
| 1250 | O–Se | 1.68 | 21.7 | 2.20 | 1.00 | 3.00 |
| 1400 | O–Se | 1.68 | 21.6 | 2.30 | 1.00 | 3.00 |
| 1090 | O–Ag | 2.23 | 4.2 | 3.40 | 0.74 | 4.45 |
| 1250 | O–Ag | 2.18 | 3.9 | 3.55 | 0.79 | 4.75 |
| 1400 | O–Ag | 2.18 | 4.3 | 3.40 | 0.69 | 4.14 |
| 1090 | K–K | 3.93 | 1.6 | 5.70 | 7.57 | 7.57 |
| 1250 | K–K | 4.12 | 1.5 | 5.60 | 7.05 | 7.05 |
| 1090 | K–Se | 3.62 | 3.0 | 5.25 | 4.90 | 7.35 |
| 1250 | K–Se | 3.48 | 2.8 | 5.25 | 4.77 | 7.16 |
| 1400 | K–Se | 3.53 | 2.6 | 5.40 | 4.75 | 7.13 |
| 1090 | K–Ag | 3.78 | 1.7 | 5.45 | 2.38 | 7.13 |
| 1250 | K–Ag | 3.62 | 1.7 | 5.30 | 2.09 | 6.28 |
| 1400 | K–Ag | 3.62 | 1.6 | 5.25 | 1.91 | 5.74 |
| 1090 | Se–Ag | 3.18 | 3.8 | 4.65 | 1.79 | 3.58 |
| 1250 | Se–Ag | 3.23 | 4.1 | 4.85 | 1.85 | 3.70 |
| 1400 | Se–Ag | 3.23 | 3.6 | 4.75 | 1.74 | 3.49 |
| 1090 | Ag–Ag | 2.83 | 2.0 | 4.20 | 0.98 | 0.98 |
| 1250 | Ag–Ag | 2.83 | 2.0 | 4.75 | 1.47 | 1.47 |
| 1400 | Ag–Ag | 2.98 | 1.9 | 4.85 | 1.45 | 1.45 |

## Diffusion

The mean squared displacement of O, in Å²:

| Time (ps) | 1090 K | 1250 K | 1400 K |
| --- | --- | --- | --- |
| 0.1 | 0.49 | 0.56 | 0.65 |
| 0.2 | 1.06 | 1.23 | 1.49 |
| 0.3 | 1.50 | 1.77 | 2.18 |
| 0.4 | 1.87 | 2.22 | 2.78 |
| 0.7 | 2.76 | 3.34 | 4.29 |
| 1.2 | 3.86 | 4.78 | 6.20 |
| 1.9 | 5.05 | 6.32 | 8.21 |
| 3.1 | 6.67 | 8.41 | 10.93 |
| 5.0 | 8.70 | 11.03 | 14.84 |
| 7.5 | 10.67 | 14.13 | 19.90 |
| 10.0 | 12.39 | 16.86 | 24.61 |
| 12.5 | 13.94 | 19.51 | 28.99 |
| 15.0 | 15.54 | 22.05 | 33.57 |
| 17.5 | 17.52 | 25.07 | 38.57 |
| 20.0 | 19.26 | 27.17 | 43.17 |

The mean squared displacement of K, in Å²:

| Time (ps) | 1090 K | 1250 K | 1400 K |
| --- | --- | --- | --- |
| 0.1 | 0.46 | 0.54 | 0.62 |
| 0.2 | 0.95 | 1.13 | 1.38 |
| 0.3 | 1.30 | 1.58 | 2.00 |
| 0.4 | 1.61 | 1.97 | 2.56 |
| 0.7 | 2.42 | 3.05 | 4.13 |
| 1.2 | 3.61 | 4.70 | 6.60 |
| 1.9 | 5.23 | 6.84 | 9.97 |
| 3.1 | 7.92 | 10.39 | 15.70 |
| 5.0 | 12.29 | 16.00 | 24.89 |
| 7.5 | 17.77 | 23.54 | 37.18 |
| 10.0 | 22.93 | 30.25 | 49.81 |
| 12.5 | 28.13 | 37.43 | 62.30 |
| 15.0 | 32.86 | 43.66 | 75.28 |
| 17.5 | 38.50 | 50.43 | 88.25 |
| 20.0 | 43.34 | 56.74 | 100.10 |

The mean squared displacement of Se, in Å²:

| Time (ps) | 1090 K | 1250 K | 1400 K |
| --- | --- | --- | --- |
| 0.1 | 0.18 | 0.21 | 0.24 |
| 0.2 | 0.47 | 0.55 | 0.65 |
| 0.3 | 0.72 | 0.85 | 1.04 |
| 0.4 | 0.92 | 1.10 | 1.37 |
| 0.7 | 1.36 | 1.69 | 2.23 |
| 1.2 | 1.89 | 2.44 | 3.40 |
| 1.9 | 2.53 | 3.31 | 4.78 |
| 3.1 | 3.53 | 4.74 | 6.98 |
| 5.0 | 4.91 | 6.97 | 10.49 |
| 7.5 | 6.56 | 9.73 | 15.38 |
| 10.0 | 8.22 | 12.48 | 20.17 |
| 12.5 | 9.70 | 15.21 | 24.41 |
| 15.0 | 11.34 | 18.10 | 28.80 |
| 17.5 | 13.17 | 20.84 | 33.43 |
| 20.0 | 14.60 | 23.19 | 38.74 |

The mean squared displacement of Ag, in Å²:

| Time (ps) | 1090 K | 1250 K | 1400 K |
| --- | --- | --- | --- |
| 0.1 | 0.20 | 0.23 | 0.26 |
| 0.2 | 0.61 | 0.69 | 0.82 |
| 0.3 | 1.05 | 1.20 | 1.44 |
| 0.4 | 1.44 | 1.67 | 2.04 |
| 0.7 | 2.32 | 2.80 | 3.58 |
| 1.2 | 3.34 | 4.30 | 5.80 |
| 1.9 | 4.70 | 6.34 | 8.65 |
| 3.1 | 6.95 | 9.79 | 13.20 |
| 5.0 | 10.47 | 15.19 | 20.92 |
| 7.5 | 15.00 | 22.47 | 30.77 |
| 10.0 | 19.46 | 29.30 | 40.29 |
| 12.5 | 23.85 | 35.81 | 49.62 |
| 15.0 | 28.37 | 40.59 | 58.83 |
| 17.5 | 32.94 | 45.88 | 68.16 |
| 20.0 | 37.09 | 49.73 | 75.93 |

D is a sixth of the slope between a tenth and four tenths of the run, with an error from resampling the atoms. The table has it in 10⁻⁵ cm²/s, which is a tenth of an Å²/ps.

| Element | 1090 K | 1250 K | 1400 K |
| --- | --- | --- | --- |
| O | 1.16 ± 0.08 | 1.80 ± 0.11 | 3.13 ± 0.13 |
| K | 3.44 ± 0.31 | 4.51 ± 0.49 | 8.41 ± 0.66 |
| Se | 1.08 ± 0.11 | 1.82 ± 0.18 | 3.08 ± 0.19 |
| Ag | 2.97 ± 0.40 | 3.85 ± 0.61 | 6.15 ± 0.63 |

## Ionic conductivity

If the ions moved independently with their nominal charges, σ would be Σ N q² D / (V kT), which is 16.02 S/cm when q is in e, D in Å²/ps, V in Å³ and kT in eV. At 1090 K that is 16.02 × (108 × 2² × 0.1156 + 54 × 1² × 0.3442 + 36 × 4² × 0.1082 + 18 × 1² × 0.2968)/(4928 × 0.0939) = 4.71 S/cm. Ions that are bound in a complex move together and carry less. So the second value uses the growth of the squared total dipole, Σ q r, between 1 and 3 ps, in the place of 6 t Σ N q² D. Its error is from five blocks.

| T (K) | Independent (S/cm) | Dipole's growth over 6 t V (e²/Å ps) | Together (S/cm) |
| --- | --- | --- | --- |
| 1090 | 4.71 ± 0.25 | 1.18e-2 ± 3.94e-3 | 2.01 ± 0.67 |
| 1250 | 6.28 ± 0.35 | 1.38e-2 ± 3.10e-3 | 2.05 ± 0.46 |
| 1400 | 9.10 ± 0.32 | 1.30e-2 ± 2.44e-3 | 1.72 ± 0.32 |

## Viscosity

The viscosity is V/kT times the integral of a shear stress's correlation with itself. Five independent shear stresses were followed, each in two halves of the run, and the error is the standard error of those ten. The table has the integral in mPa s against its upper limit.

| Limit (ps) | 1090 K | 1250 K | 1400 K |
| --- | --- | --- | --- |
| 0.2 | 0.97 ± 0.05 | 0.89 ± 0.03 | 0.82 ± 0.04 |
| 0.4 | 1.25 ± 0.09 | 1.18 ± 0.06 | 1.03 ± 0.07 |
| 0.6 | 1.49 ± 0.13 | 1.36 ± 0.10 | 1.13 ± 0.11 |
| 0.8 | 1.67 ± 0.19 | 1.51 ± 0.14 | 1.19 ± 0.14 |
| 1.0 | 1.82 ± 0.26 | 1.62 ± 0.16 | 1.24 ± 0.17 |
| 1.2 | 1.98 ± 0.30 | 1.76 ± 0.20 | 1.21 ± 0.18 |
| 1.4 | 2.04 ± 0.32 | 1.89 ± 0.25 | 1.27 ± 0.18 |
| 1.6 | 2.11 ± 0.33 | 2.05 ± 0.30 | 1.29 ± 0.17 |
| 1.8 | 2.14 ± 0.34 | 2.18 ± 0.34 | 1.31 ± 0.18 |
| 2.0 | 2.20 ± 0.34 | 2.25 ± 0.38 | 1.25 ± 0.16 |
| 2.2 | 2.27 ± 0.34 | 2.36 ± 0.40 | 1.26 ± 0.18 |
| 2.4 | 2.28 ± 0.32 | 2.46 ± 0.41 | 1.25 ± 0.19 |
| 2.6 | 2.33 ± 0.33 | 2.56 ± 0.41 | 1.22 ± 0.21 |
| 2.8 | 2.30 ± 0.35 | 2.65 ± 0.41 | 1.17 ± 0.20 |
| 3.0 | 2.24 ± 0.36 | 2.77 ± 0.42 | 1.09 ± 0.20 |
| 3.2 | 2.21 ± 0.39 | 2.87 ± 0.43 | 1.08 ± 0.20 |
| 3.4 | 2.19 ± 0.41 | 2.95 ± 0.46 | 1.08 ± 0.20 |
| 3.6 | 2.21 ± 0.45 | 2.98 ± 0.48 | 1.14 ± 0.21 |
| 3.8 | 2.17 ± 0.47 | 3.01 ± 0.51 | 1.18 ± 0.23 |
| 4.0 | 2.17 ± 0.50 | 3.01 ± 0.53 | 1.25 ± 0.25 |

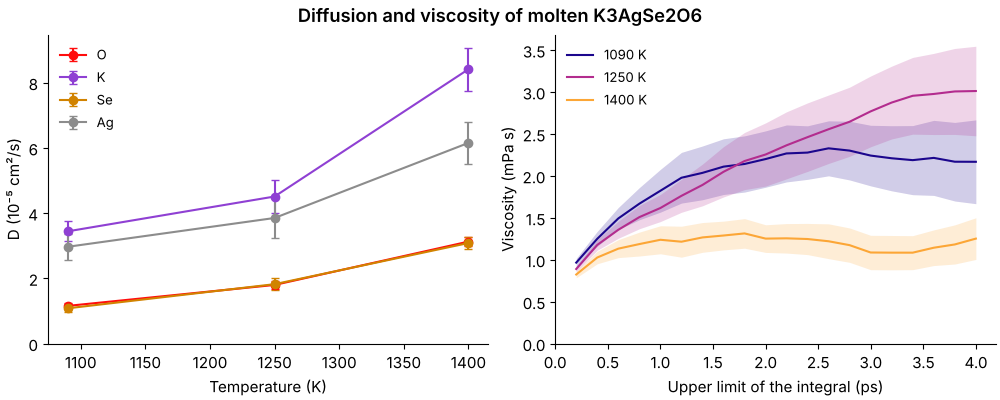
Each element's diffusion coefficient in molten K3AgSe2O6 against temperature (left), and the Green–Kubo integral of its shear stress with its standard error (right). Its noise grows with the limit, so a viscosity is read from the first stretch that rises by under 15%, if there is one, and leaves out any later drift.

Noise grows with the limit, so the value taken is the mean over the first stretch, from 0.6, 1, 1.4 or 2 ps to twice that, in which the integral rises by under 15%. Half that stretch's change is added to its error in quadrature. Failing such a stretch the last is used, and gives only a lower limit if the rise is larger than the error. At 1090 K it is 2.21 ± 0.36 mPa s, from 1.4 to 2.8 ps. At 1250 K it is over 2.72 ± 0.58 mPa s, from 2 to 4 ps. At 1400 K it is 1.19 ± 0.16 mPa s, from 0.6 to 1.2 ps.
